# Phonon polaritons: SrMnAg2I8, polymorph F2

The nominal charges in SrMnAg2I8 are Sr +2, Mn +4, Ag +1 and I -1.

The state of this polymorph that was run is F2-1.

The modes are from r²SCAN+rVV10 with a Hubbard U of 2.53 eV on Mn, and the response to a field from HSE06, in our DFT code. The log of the vibrations tells of the spins and the U.

Light and a polar vibration of the same frequency mix into a phonon polariton. Its wave vector is k = 2πν√ε(ν), where ε(ν) is ε∞ plus each mode's S/(ν₀² − ν²). The strengths S follow from the Born charges and the modes, and are printed in the log of the infrared spectrum.

With ε∞ of 4.604, 4.243 and 7.122 along x, y and z, and without damping, these give the following. A dash marks a negative permittivity, at which no wave travels. Only the diagonal is used, which is approximate in a crystal of this low symmetry.

| cm⁻¹ | ε xx | ε yy | ε zz | k/2π along x, y, z's fields (cm⁻¹) |
| --- | --- | --- | --- | --- |
| 5.4 | 11.25 | 7.38 | 23.15 | 18 15 26 |
| 10.4 | 11.93 | 7.88 | 51.53 | 36 29 75 |
| 15.4 | 14.77 | 11.01 | 22.45 | 59 51 73 |
| 20.4 | 10.57 | 5.46 | 19.33 | 66 48 90 |
| 25.4 | -462.57 | -6.22 | -412.85 | – – – |
| 30.4 | 5.84 | 7.75 | 13.84 | 73 85 113 |
| 35.4 | 10.31 | 8.45 | 61.02 | 114 103 277 |
| 40.4 | 10.49 | 6.64 | -74.08 | 131 104 – |
| 45.4 | 18.95 | 9.00 | 34.44 | 198 136 266 |
| 50.4 | 13.38 | 9.33 | 48.05 | 184 154 349 |
| 55.4 | 14.36 | 5.85 | -0.11 | 210 134 – |
| 60.4 | 7.82 | 6.73 | 10.85 | 169 157 199 |
| 65.4 | -20.33 | 1.21 | 22.60 | – 72 311 |
| 70.4 | 9.52 | 6.02 | 11.76 | 217 173 241 |
| 75.4 | 9.31 | 6.35 | 22.84 | 230 190 360 |
| 80.4 | 13.17 | 6.12 | 17.42 | 292 199 336 |
| 85.4 | 16.21 | 5.71 | 21.83 | 344 204 399 |
| 90.4 | -16.40 | 6.28 | 5.58 | – 227 214 |
| 95.4 | 67.33 | 4.16 | -6.98 | 783 195 – |
| 100.4 | 26.75 | 28.09 | 281.46 | 519 532 1684 |
| 105.4 | -0.57 | 1.66 | -16.90 | – 136 – |
| 110.4 | 13.44 | 5.79 | 23.48 | 405 266 535 |
| 115.4 | -21.14 | 3.83 | -11.78 | – 226 – |
| 120.4 | 147.63 | 34.81 | 125.37 | 1463 710 1348 |
| 125.4 | -5.39 | 2.22 | -2.52 | – 187 – |
| 130.4 | -1.77 | 10.88 | 5.73 | – 430 312 |
| 135.4 | -0.92 | -3.27 | -77.69 | – – – |
| 140.4 | -1.70 | 10.31 | 0.05 | – 451 30 |
| 145.4 | 0.51 | 1.80 | 17.93 | 104 195 616 |
| 150.4 | 1.69 | 4.70 | -0.95 | 195 326 – |
| 155.4 | 0.99 | -0.64 | -2.68 | 155 – – |
| 160.4 | 1.67 | 1.70 | 0.81 | 207 209 144 |
| 165.4 | 2.03 | 2.56 | 2.37 | 236 264 255 |
| 170.4 | 2.30 | 3.18 | 3.58 | 258 304 322 |
| 175.4 | 2.51 | 3.97 | 5.02 | 278 349 393 |
| 180.4 | 2.70 | 9.97 | 13.98 | 297 570 674 |
| 185.4 | 2.85 | 2.57 | 4.13 | 313 297 377 |
| 190.4 | 3.06 | 72.90 | 201.15 | 333 1626 2700 |
| 195.4 | 3.10 | 2.04 | 1.23 | 344 279 217 |
| 200.4 | 3.20 | 2.66 | 2.83 | 359 327 337 |
| 205.4 | 3.29 | 2.94 | 3.52 | 373 352 386 |
| 210.4 | 3.38 | 3.12 | 3.95 | 387 371 418 |
| 215.4 | 3.45 | 3.24 | 4.27 | 400 388 445 |
| 220.4 | 3.52 | 3.34 | 4.51 | 413 403 468 |
| 225.4 | 3.58 | 3.42 | 4.72 | 426 417 489 |
| 230.4 | 3.63 | 3.48 | 4.89 | 439 430 509 |
| 235.4 | 3.68 | 3.54 | 5.04 | 452 443 528 |
| 240.4 | 3.73 | 3.59 | 5.17 | 464 455 546 |

Where some of the whole tensor's principal values are negative and others positive the crystal is hyperbolic, and guides light on cones. These are the ranges over which the number of negative values stays the same, leaving out those narrower than 3 cm⁻¹:

| From (cm⁻¹) | To (cm⁻¹) | Signs |
| --- | --- | --- |
| 126 | 133 | one principal value negative |
| 142 | 147 | one principal value negative |
| 147 | 152 | one principal value negative |
| 152 | 163 | one principal value negative |
| 190 | 196 | one principal value negative |

A flat face binds a surface polariton near where ε rises through −1, and a small sphere resonates where it rises through −2. Taking each axis as if it were isotropic, and leaving out crossings that lie within 1 cm⁻¹ of a mode with strength along that axis:

| Axis | ε = −1 (cm⁻¹) | ε = −2 (cm⁻¹) |
| --- | --- | --- |
| x | 105, 108, 118, 141 | 105, 108, 118, 130 |
| y | 144, 155, 182, 192 | 144, 154, 182 |
| z | 112, 117, 126, 150, 157, 183, 193 | 112, 117, 126, 150, 156, 182, 193 |

With a break of under 0.5 cm⁻¹ taken as none, the widest band in which ε is under −1 is 119.5–132.0 cm⁻¹ along x, 152.5–155.1 cm⁻¹ along y and 152.5–157.1 cm⁻¹ along z. Such a band can end within 1 cm⁻¹ of a mode, and so at a crossing that the table leaves out.

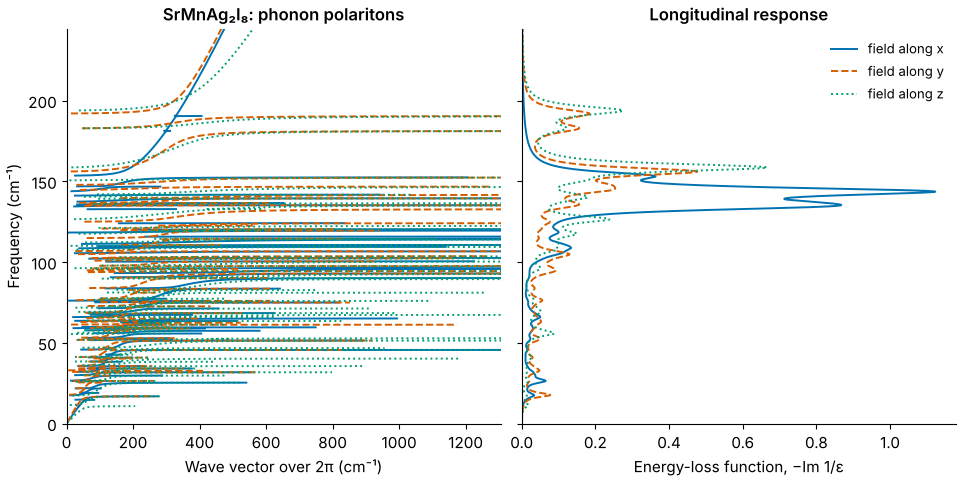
Left: the dispersion of light in polymorph F2 of SrMnAg2I8, without damping, for a field along each Cartesian axis. No wave travels where a curve is missing. Right: the energy-loss function with the assumed widths, which peaks at the longitudinal frequencies.

The widest ranges over which it is hyperbolic without a break, on a grid with steps of 0.04 cm⁻¹, are 125–139, 140–152 and 152–163 cm⁻¹.
